# Piezoelectricity, polarisation and second harmonics: RbMgAuBr4, polymorph S3

The nominal charges in RbMgAuBr4 are Rb +1, Mg +2, Au +1 and Br -1.

## Strained cells

The point group 1 has no inversion centre, so a strain can polarise the crystal. The relaxed cell was strained in each of the six ways, in both senses, with the atoms held at their fractional places. Each cell gave its polarisation as a Berry phase, its stress and its forces, in r²SCAN+rVV10 in our DFT code, on a mesh of 4×3×2 k-points. Shears are engineering strains, and a positive stress is a tension. The phases are along the cell's three vectors, in cycles, and only their changes mean anything. For each cell our DFT code printed the axis, the mesh, and the electronic, ionic and total phases, and returned the stress in GPa, as xx, yy, zz, yz, xz and xy, and the forces in eV/Å:

```
strain xx +1%
b1 4×3×2 0.22521733 131.72240781 131.94762513
b2 4×3×2 0.52594802 122.89292676 123.41887478
b3 4×3×2 0.35053418 135.79721743 136.14775162
stress 0.5588 0.2441 0.2551 0.0142 0.0363 0.0685
Mg1 0.00882 0.01097 0.00521
Mg2 0.01007 -0.01005 0.00149
Mg3 -0.01415 -0.01491 -0.00135
Mg4 -0.02004 0.01740 0.00556
Br1 0.00409 0.00538 -0.02830
Br2 0.03261 -0.02933 -0.01196
Br3 -0.09715 -0.02052 -0.05185
Br4 -0.03108 0.01707 -0.00141
Br5 0.10587 -0.01834 0.06527
Br6 -0.11192 -0.07213 0.02551
Br7 0.11406 0.08034 -0.00923
Br8 -0.00708 0.02980 0.02400
Br9 0.01500 -0.01763 -0.01244
Br10 0.00255 0.01054 0.00783
Br11 -0.00160 0.00981 0.00679
Br12 -0.00959 -0.01341 -0.00664
Br13 0.02979 0.01304 0.02075
Br14 0.02672 -0.00686 -0.03306
Br15 -0.01971 -0.00962 -0.02398
Br16 -0.02840 0.00515 0.02409
Rb1 0.01216 -0.00331 -0.00349
Rb2 -0.00069 0.00050 0.00027
Rb3 -0.00081 -0.00088 0.00603
Rb4 0.01071 -0.00012 0.00008
Au1 -0.01669 0.00928 -0.00726
Au2 -0.01361 0.00554 -0.00803
Au3 0.02269 -0.01132 0.01071
Au4 -0.02263 0.01362 -0.00460

strain xx -1%
b1 4×3×2 0.22339406 131.72240781 131.94580186
b2 4×3×2 0.52656420 122.89292676 123.41949096
b3 4×3×2 0.34936810 135.79721743 136.14658553
stress -0.6001 -0.2644 -0.2753 -0.0152 -0.0423 -0.0763
Mg1 -0.00994 -0.01100 -0.00451
Mg2 -0.01018 0.01048 -0.00165
Mg3 0.01323 0.01546 0.00091
Mg4 0.02223 -0.01710 -0.00547
Br1 -0.00160 -0.00508 0.02682
Br2 -0.03319 0.03094 0.01165
Br3 0.10267 0.02229 0.05734
Br4 0.03325 -0.01812 0.00399
Br5 -0.11382 0.01850 -0.07300
Br6 0.12104 0.07786 -0.02657
Br7 -0.12500 -0.08886 0.00978
Br8 0.00631 -0.02996 -0.02605
Br9 -0.01945 0.01973 0.01404
Br10 -0.00442 -0.01323 -0.00920
Br11 0.00327 -0.01154 -0.00767
Br12 0.01258 0.01472 0.00894
Br13 -0.03267 -0.01536 -0.02404
Br14 -0.02971 0.00884 0.03394
Br15 0.02305 0.01151 0.02682
Br16 0.02985 -0.00459 -0.02352
Rb1 -0.01393 0.00312 0.00282
Rb2 0.00060 0.00127 -0.00120
Rb3 0.00262 0.00022 -0.00753
Rb4 -0.01208 -0.00123 -0.00058
Au1 0.01949 -0.01008 0.00866
Au2 0.01434 -0.00464 0.00891
Au3 -0.02474 0.01126 -0.01208
Au4 0.02620 -0.01540 0.00845

strain yy +1%
b1 4×3×2 0.22334779 131.72240781 131.94575560
b2 4×3×2 0.52662148 122.89292676 123.41954824
b3 4×3×2 0.35075733 135.79721743 136.14797477
stress 0.2467 0.4676 0.2651 0.0732 -0.0361 -0.0133
Mg1 -0.01263 0.00903 -0.00740
Mg2 -0.01054 0.00107 0.00273
Mg3 0.01077 -0.01019 0.00850
Mg4 0.01389 0.00861 -0.00282
Br1 0.00301 0.00943 -0.01377
Br2 0.04139 -0.06207 -0.04009
Br3 -0.00321 -0.01375 -0.00755
Br4 -0.02589 0.07428 0.05336
Br5 0.02297 -0.07497 -0.06410
Br6 -0.06781 -0.05491 0.01217
Br7 0.06002 0.05001 0.00452
Br8 -0.04099 0.07997 0.07673
Br9 -0.00142 -0.03530 -0.00891
Br10 -0.00102 0.01365 0.00280
Br11 -0.00138 0.02468 0.01074
Br12 -0.00373 -0.01462 -0.00772
Br13 0.00996 0.00310 0.01285
Br14 0.01010 -0.00519 -0.01304
Br15 -0.01081 -0.00857 -0.00188
Br16 -0.00567 0.00981 0.00639
Rb1 0.00134 0.00479 -0.00880
Rb2 -0.00093 -0.00241 0.00819
Rb3 -0.00018 0.00210 -0.00951
Rb4 -0.00025 -0.00496 0.00127
Au1 -0.00345 0.00493 -0.03504
Au2 -0.00778 0.00378 -0.00692
Au3 0.02711 -0.02761 0.01771
Au4 -0.00288 0.01534 0.00954

strain yy -1%
b1 4×3×2 0.22526982 131.72240781 131.94767763
b2 4×3×2 0.52586093 122.89292676 123.41878769
b3 4×3×2 0.34912378 135.79721743 136.14634121
stress -0.2617 -0.5054 -0.2868 -0.0781 0.0364 0.0167
Mg1 0.01289 -0.00867 0.00854
Mg2 0.01091 -0.00147 -0.00270
Mg3 -0.01301 0.01006 -0.00944
Mg4 -0.01363 -0.00760 0.00362
Br1 -0.00075 -0.01069 0.01216
Br2 -0.04299 0.06509 0.04186
Br3 0.00390 0.01505 0.00866
Br4 0.02739 -0.07757 -0.05429
Br5 -0.02405 0.07785 0.06787
Br6 0.07264 0.05541 -0.01160
Br7 -0.06369 -0.05201 -0.00557
Br8 0.04373 -0.08225 -0.08237
Br9 0.00304 0.03705 0.00927
Br10 0.00439 -0.01456 -0.00274
Br11 -0.00173 -0.02554 -0.01122
Br12 0.00121 0.01398 0.00843
Br13 -0.00983 -0.00415 -0.01449
Br14 -0.00992 0.00651 0.01190
Br15 0.01147 0.00957 0.00239
Br16 0.00354 -0.00928 -0.00389
Rb1 -0.00176 -0.00430 0.00823
Rb2 0.00143 0.00335 -0.00946
Rb3 0.00147 -0.00319 0.00885
Rb4 -0.00066 0.00452 -0.00205
Au1 0.00589 -0.00657 0.03916
Au2 0.00677 -0.00302 0.00632
Au3 -0.03073 0.02817 -0.01955
Au4 0.00209 -0.01576 -0.00790

strain zz +1%
b1 4×3×2 0.22411028 131.72240781 131.94651809
b2 4×3×2 0.52603510 122.89292676 123.41896186
b3 4×3×2 0.34916631 135.79721743 136.14638375
stress 0.2563 0.2657 0.6058 0.0750 0.0207 -0.0347
Mg1 -0.00221 -0.00187 0.04369
Mg2 0.01760 -0.00707 0.00365
Mg3 -0.02578 -0.01046 0.02017
Mg4 -0.01561 0.00212 0.00318
Br1 0.01988 0.00876 -0.08869
Br2 0.04690 -0.07013 -0.04358
Br3 -0.08298 -0.02139 -0.03450
Br4 -0.03514 0.08951 0.05054
Br5 0.07237 -0.05559 -0.02089
Br6 -0.01226 -0.00945 0.01418
Br7 0.01538 0.01558 0.00732
Br8 -0.04025 0.06424 0.07425
Br9 0.00692 -0.00644 -0.01213
Br10 0.00571 0.00934 0.00120
Br11 -0.00780 0.00927 0.01750
Br12 -0.00354 -0.00815 0.00473
Br13 0.01370 0.00580 0.06785
Br14 0.00401 0.00293 -0.09295
Br15 0.00269 -0.00740 -0.09788
Br16 0.00019 -0.00638 0.08320
Rb1 -0.00500 -0.00014 -0.00544
Rb2 -0.00232 -0.00068 -0.00580
Rb3 -0.00351 0.00938 0.00440
Rb4 0.00506 0.00004 -0.00118
Au1 -0.00771 0.01108 -0.01351
Au2 -0.01154 -0.00120 -0.00405
Au3 0.02736 -0.03472 0.00199
Au4 0.01786 0.01302 0.02275

strain zz -1%
b1 4×3×2 0.22452240 131.72240781 131.94693020
b2 4×3×2 0.52643638 122.89292676 123.41936314
b3 4×3×2 0.35074491 135.79721743 136.14796235
stress -0.2741 -0.2862 -0.6550 -0.0786 -0.0243 0.0388
Mg1 0.00332 0.00376 -0.04677
Mg2 -0.01819 0.00687 -0.00443
Mg3 0.02519 0.01084 -0.02307
Mg4 0.01694 -0.00044 -0.00175
Br1 -0.02127 -0.01024 0.09587
Br2 -0.05080 0.07615 0.04271
Br3 0.09083 0.02312 0.03344
Br4 0.03904 -0.09712 -0.04878
Br5 -0.07597 0.05937 0.02342
Br6 0.01359 0.00868 -0.01465
Br7 -0.01701 -0.01720 -0.00775
Br8 0.04246 -0.06724 -0.07767
Br9 -0.00923 0.00674 0.01217
Br10 -0.00590 -0.01087 -0.00046
Br11 0.00857 -0.00985 -0.01756
Br12 0.00426 0.00782 -0.00528
Br13 -0.01179 -0.00606 -0.07427
Br14 -0.00170 -0.00338 0.09775
Br15 -0.00543 0.00729 0.10724
Br16 -0.00435 0.00956 -0.08672
Rb1 0.00532 0.00082 0.00482
Rb2 0.00333 0.00150 0.00554
Rb3 0.00479 -0.01131 -0.00722
Rb4 -0.00642 -0.00032 0.00169
Au1 0.01021 -0.01292 0.01431
Au2 0.01128 0.00244 0.00322
Au3 -0.03065 0.03573 -0.00206
Au4 -0.02040 -0.01373 -0.02376

strain yz +2%
b1 4×3×2 0.22266277 131.72240781 131.94507058
b2 4×3×2 0.52835848 122.89292676 123.42128524
b3 4×3×2 0.35090388 135.79721743 136.14812131
stress 0.0232 0.1302 0.1325 0.4431 -0.0661 -0.0819
Mg1 0.00296 0.00347 -0.02420
Mg2 -0.01070 -0.00160 0.00198
Mg3 0.00127 0.00021 -0.00778
Mg4 0.00399 0.00475 -0.00025
Br1 -0.01270 -0.03493 0.03169
Br2 0.05009 -0.05609 -0.12440
Br3 -0.03112 0.00130 -0.04599
Br4 -0.01771 0.07994 0.15112
Br5 0.03263 -0.10569 -0.09565
Br6 0.03649 0.02236 -0.01117
Br7 -0.03417 0.00593 0.01272
Br8 -0.07633 0.12979 0.12318
Br9 -0.00099 -0.01711 -0.01036
Br10 -0.00011 0.00044 0.01464
Br11 0.00093 0.02150 0.01062
Br12 -0.00019 -0.01056 -0.00982
Br13 0.00496 0.03253 -0.00085
Br14 0.01496 -0.03048 0.01116
Br15 -0.00947 -0.00778 -0.00440
Br16 -0.00418 0.01849 -0.02449
Rb1 0.01070 -0.01349 -0.00212
Rb2 0.01727 0.02055 0.00281
Rb3 -0.00493 -0.02780 0.02847
Rb4 -0.01036 0.00227 -0.01059
Au1 0.03235 -0.04283 -0.01108
Au2 -0.00369 -0.00746 -0.00953
Au3 -0.01076 -0.00349 -0.02602
Au4 0.01879 0.01577 0.03030

strain yz -2%
b1 4×3×2 0.22593510 131.72240781 131.94834291
b2 4×3×2 0.52407007 122.89292676 123.41699683
b3 4×3×2 0.34899228 135.79721743 136.14620971
stress -0.0360 -0.1723 -0.1750 -0.4567 0.0707 0.0954
Mg1 -0.00317 -0.00314 0.02427
Mg2 0.01019 0.00175 -0.00238
Mg3 -0.00229 -0.00061 0.00646
Mg4 -0.00235 -0.00328 0.00092
Br1 0.01317 0.03384 -0.03210
Br2 -0.06080 0.07212 0.13589
Br3 0.03360 -0.00069 0.04761
Br4 0.02592 -0.10160 -0.16745
Br5 -0.03456 0.12181 0.11452
Br6 -0.03379 -0.02407 0.01324
Br7 0.03423 -0.00501 -0.01761
Br8 0.08734 -0.14429 -0.13961
Br9 -0.00024 0.01832 0.00994
Br10 0.00159 -0.00142 -0.01309
Br11 -0.00150 -0.02311 -0.01120
Br12 -0.00084 0.00917 0.01031
Br13 -0.00290 -0.03075 -0.00090
Br14 -0.01338 0.03051 -0.01144
Br15 0.00839 0.00825 0.00521
Br16 -0.00065 -0.01653 0.02788
Rb1 -0.01183 0.01341 0.00197
Rb2 -0.01873 -0.01659 -0.00341
Rb3 0.00749 0.02463 -0.02796
Rb4 0.01125 -0.00465 0.00813
Au1 -0.02909 0.04116 0.01684
Au2 0.00124 0.00933 0.00805
Au3 0.00362 0.00675 0.02461
Au4 -0.02190 -0.01531 -0.02873

strain xz +2%
b1 4×3×2 0.22593052 131.72240781 131.94833833
b2 4×3×2 0.52356600 122.89292676 123.41649276
b3 4×3×2 0.34885961 135.79721743 136.14607704
stress 0.0599 -0.0808 0.0240 -0.0731 0.3903 0.0345
Mg1 0.00066 0.01734 -0.03892
Mg2 0.00880 0.00543 0.01352
Mg3 0.00470 -0.00680 -0.02364
Mg4 0.00821 -0.01786 -0.01304
Br1 -0.04303 -0.01412 0.04424
Br2 -0.00364 0.05703 0.07661
Br3 -0.09788 -0.01826 -0.13869
Br4 -0.02565 -0.01512 -0.06229
Br5 0.12102 0.03164 0.12722
Br6 0.03840 0.04100 0.01222
Br7 -0.01524 -0.02414 -0.00426
Br8 0.03275 -0.08913 -0.07518
Br9 -0.02471 -0.00404 0.01913
Br10 0.01277 -0.00743 0.01293
Br11 0.01337 0.00301 -0.01633
Br12 -0.01012 0.00764 -0.00254
Br13 0.05405 -0.00030 0.01055
Br14 -0.06591 0.01387 0.00710
Br15 -0.05100 -0.00745 0.01595
Br16 0.05148 0.00299 0.00705
Rb1 -0.00511 0.01159 -0.01023
Rb2 0.00537 0.01604 -0.00462
Rb3 0.01610 -0.00735 -0.01069
Rb4 -0.00435 -0.00717 0.00819
Au1 -0.00849 0.02527 0.01436
Au2 -0.03882 -0.00576 -0.00782
Au3 0.01377 -0.01169 0.03633
Au4 0.01250 0.00378 0.00282

strain xz -2%
b1 4×3×2 0.22267831 131.72240781 131.94508612
b2 4×3×2 0.52896740 122.89292676 123.42189416
b3 4×3×2 0.35098214 135.79721743 136.14819958
stress -0.0976 0.0639 -0.0664 0.0633 -0.4060 -0.0338
Mg1 -0.00151 -0.01641 0.03995
Mg2 -0.01120 -0.00425 -0.01556
Mg3 -0.00423 0.00757 0.02111
Mg4 -0.00437 0.01826 0.01423
Br1 0.04327 0.01337 -0.04213
Br2 -0.00010 -0.04973 -0.07416
Br3 0.12245 0.02460 0.15540
Br4 0.02869 0.01213 0.06702
Br5 -0.14290 -0.03344 -0.14254
Br6 -0.03743 -0.04075 -0.01139
Br7 0.01564 0.02252 0.00405
Br8 -0.03278 0.08390 0.06917
Br9 0.02012 0.00621 -0.01755
Br10 -0.01411 0.00458 -0.01426
Br11 -0.01120 -0.00490 0.01526
Br12 0.01152 -0.00625 0.00461
Br13 -0.05375 -0.00156 -0.01741
Br14 0.06483 -0.01227 -0.00037
Br15 0.04996 0.00857 -0.00907
Br16 -0.05258 -0.00177 -0.01116
Rb1 0.00591 -0.00981 0.00982
Rb2 -0.00538 -0.01576 0.00494
Rb3 -0.01382 0.00461 0.00676
Rb4 0.00302 0.00684 -0.01001
Au1 0.01172 -0.02698 -0.01346
Au2 0.03762 0.00409 0.00918
Au3 -0.01777 0.01570 -0.03693
Au4 -0.01164 -0.00908 -0.00557

strain xy +2%
b1 4×3×2 0.22438041 131.72240781 131.94678821
b2 4×3×2 0.52373710 122.89292676 123.41666386
b3 4×3×2 0.34915168 135.79721743 136.14636911
stress 0.1224 -0.0457 -0.0819 -0.0910 0.0342 0.3969
Mg1 0.02702 0.01611 -0.00723
Mg2 -0.02622 0.01652 -0.01036
Mg3 -0.03304 -0.01278 0.00479
Mg4 0.04008 -0.01003 -0.00277
Br1 0.01002 -0.01145 -0.01071
Br2 -0.05153 0.08044 0.05719
Br3 -0.05180 0.01349 -0.03682
Br4 0.02441 -0.05594 -0.02376
Br5 -0.02939 0.02609 0.02630
Br6 -0.13356 -0.09848 0.02317
Br7 0.13472 0.08318 -0.02547
Br8 0.05574 -0.07337 -0.08577
Br9 -0.03779 -0.01598 0.00310
Br10 0.02900 -0.02279 0.00046
Br11 0.02666 0.01257 -0.00380
Br12 -0.03542 0.01406 0.00557
Br13 0.02895 0.01174 -0.00755
Br14 -0.01921 0.01407 0.00734
Br15 -0.02752 -0.01619 -0.00189
Br16 0.01236 -0.00147 0.01518
Rb1 -0.00606 0.01386 0.01493
Rb2 0.00310 0.00630 0.01810
Rb3 -0.00169 -0.01259 -0.01264
Rb4 -0.00149 -0.00650 -0.01068
Au1 0.00354 -0.00612 0.02839
Au2 0.01097 -0.00944 0.00423
Au3 -0.01128 0.05613 -0.00107
Au4 0.05943 -0.01142 0.03174

strain xy -2%
b1 4×3×2 0.22429187 131.72240781 131.94669968
b2 4×3×2 0.52872542 122.89292676 123.42165218
b3 4×3×2 0.35069104 135.79721743 136.14790847
stress -0.1674 0.0141 0.0650 0.0861 -0.0339 -0.4076
Mg1 -0.02823 -0.01678 0.00824
Mg2 0.02703 -0.01616 0.01034
Mg3 0.03112 0.01400 -0.00574
Mg4 -0.03971 0.01010 0.00298
Br1 -0.00805 0.01075 0.00966
Br2 0.04919 -0.07645 -0.05462
Br3 0.05214 -0.01399 0.03843
Br4 -0.02240 0.05563 0.02731
Br5 0.03080 -0.02612 -0.02582
Br6 0.15640 0.11226 -0.02781
Br7 -0.15735 -0.09876 0.02755
Br8 -0.05621 0.06970 0.07938
Br9 0.03856 0.01901 -0.00197
Br10 -0.02562 0.02027 -0.00141
Br11 -0.02957 -0.01489 0.00271
Br12 0.03356 -0.01320 -0.00371
Br13 -0.02948 -0.01247 0.00471
Br14 0.01861 -0.01365 -0.00761
Br15 0.02971 0.01753 0.00406
Br16 -0.01353 0.00317 -0.01330
Rb1 0.00537 -0.01151 -0.01548
Rb2 -0.00290 -0.00655 -0.01980
Rb3 0.00317 0.01295 0.00972
Rb4 0.00026 0.00694 0.01154
Au1 -0.00074 0.00512 -0.02625
Au2 -0.00977 0.00778 -0.00120
Au3 0.00735 -0.05488 0.00003
Au4 -0.05970 0.01022 -0.03197
```

A change of one cycle is a polarisation of one electron's charge times that vector over the volume. For the strain xz the phases change by 0.00325, -0.00540, -0.00212 over 4%. Multiplying by the unstrained vectors, dividing by 834.66 Å³ and by the strain, and taking 1 e/Å² as 16.022 C/m² gives 0.011, -0.022, -0.013 C/m² along x, y and z. Here and below a 3×6 matrix has the polarisation along x, y and z as rows and the strains xx, yy, zz, yz, xz and xy as columns. With the atoms held, and averaged over the symmetry, the piezoelectric tensor e in C/m² is:

```
 0.011  -0.013  -0.002  -0.011   0.011   0.001
-0.010   0.002   0.002   0.017  -0.022  -0.021
 0.014   0.020  -0.019   0.012  -0.013  -0.009
```

Real atoms don't stay put. The strain's forces on them, Λ, shift them by Φ⁻¹Λ, where Φ is the force constants, and the Born charges turn those shifts into a polarisation. The shifts, in Å for a strain of 1, are the following for one atom of each site, along x, y and z:

| Site | xx | yy | zz | yz | xz | xy |
| --- | --- | --- | --- | --- | --- | --- |
| Mg1 | -0.10 0.51 -0.47 | -0.24 0.66 -0.41 | -0.21 -0.13 -0.66 | 0.10 -0.18 0.17 | -0.70 0.10 0.07 | -0.08 0.31 -0.37 |
| Mg2 | -0.42 -0.63 -0.01 | 0.11 -0.30 0.20 | 0.05 -0.18 -0.52 | 0.56 0.36 -0.44 | -0.01 0.34 -0.10 | -0.39 0.55 0.09 |
| Mg3 | -0.53 -0.70 0.41 | 0.56 -0.29 0.48 | -0.48 -0.01 0.30 | 0.23 0.35 0.03 | 0.10 0.30 -0.15 | -0.46 -0.06 -0.06 |
| Mg4 | -0.58 0.65 -0.36 | 0.89 0.28 -0.70 | -0.12 -0.05 0.39 | 0.49 0.00 -0.05 | -0.86 0.33 -0.14 | 0.27 -0.13 0.19 |
| Br1 | 0.18 -0.04 -0.87 | 0.01 1.00 -0.41 | -0.09 -0.39 -2.56 | 0.12 -1.26 0.35 | -1.80 -0.56 0.34 | -0.19 -0.50 -0.46 |
| Br2 | 0.28 -0.58 0.24 | 0.47 -0.08 0.69 | 0.62 -1.26 -0.02 | 1.70 1.84 -0.68 | 1.84 1.45 -0.09 | -0.39 0.21 0.09 |
| Br3 | -1.91 -0.06 0.06 | 0.00 -0.65 -0.28 | -1.43 0.23 0.92 | -0.67 0.02 -0.60 | 1.01 -0.12 -0.61 | -0.57 0.86 -0.24 |
| Br4 | -1.36 0.28 -0.55 | 0.14 0.47 -0.35 | -0.67 1.25 0.33 | -0.45 -0.34 0.89 | -2.19 0.07 -0.33 | 0.28 -0.30 0.01 |
| Br5 | 1.27 -0.42 0.47 | 0.29 -1.87 -0.68 | 2.14 0.19 -0.67 | -0.06 -0.79 -0.94 | 1.44 -0.80 1.98 | -0.66 -0.48 0.58 |
| Br6 | -0.32 -0.62 0.49 | -0.92 -1.66 0.47 | 0.42 -0.27 0.80 | -0.30 -0.58 -0.51 | 0.34 0.08 0.04 | -0.53 -0.75 0.41 |
| Br7 | 1.84 1.22 0.11 | -1.07 1.37 1.13 | 0.08 0.48 0.69 | -1.36 0.33 1.43 | 0.57 -1.21 -0.61 | 1.36 -0.14 -0.69 |
| Br8 | 1.55 1.10 0.23 | -1.92 1.51 0.68 | -0.56 0.49 0.56 | -2.30 0.60 0.83 | 0.11 -0.88 -0.19 | 2.02 -0.07 -0.06 |
| Br9 | 0.30 -0.24 -0.59 | 0.17 -0.47 -0.27 | 0.24 -0.10 -1.00 | 0.41 -0.07 -0.34 | -0.83 0.14 0.19 | -0.61 0.00 0.12 |
| Br10 | -0.14 -0.03 0.36 | 0.01 0.19 0.47 | -0.13 0.13 -0.87 | 0.21 0.33 0.50 | 0.01 0.32 0.36 | 0.27 0.06 -0.53 |
| Br11 | -0.86 -0.08 0.44 | 0.29 0.25 -0.02 | -0.58 -0.06 0.87 | 0.51 0.71 0.06 | 0.17 0.40 -0.65 | 0.32 0.29 0.07 |
| Br12 | -0.79 -0.21 -0.77 | 0.20 0.05 -0.67 | -0.36 -0.13 0.49 | 0.20 -0.03 -0.21 | -0.56 0.25 -0.23 | -0.80 0.19 0.18 |
| Br13 | 0.11 -0.03 0.35 | 0.61 0.09 0.39 | -0.34 -0.28 1.22 | 0.02 1.33 0.06 | 0.87 -0.01 0.21 | -0.03 0.56 -0.39 |
| Br14 | 0.20 -0.27 -0.62 | 0.79 -0.31 -0.45 | -0.41 0.17 -1.89 | 0.25 -0.97 -0.31 | -2.01 -0.19 -0.17 | -0.18 0.57 0.17 |
| Br15 | -0.76 -0.13 -0.04 | -0.18 -0.14 0.13 | -0.14 0.06 -1.60 | -0.14 -0.20 0.01 | -1.56 0.49 0.02 | -0.53 -0.41 -0.15 |
| Br16 | -1.12 -0.11 0.17 | 0.25 0.30 -0.21 | 0.28 -0.43 1.55 | 0.89 0.97 -0.40 | 1.05 0.77 -0.16 | -0.03 -0.11 0.33 |
| Rb1 | 1.80 -0.42 -0.53 | 0.82 -0.21 -0.75 | 0.06 0.01 -1.55 | 0.73 -1.23 -0.23 | -1.93 0.43 -0.34 | -0.56 0.62 1.08 |
| Rb2 | -0.19 0.00 0.55 | -0.19 0.13 1.33 | -0.04 -0.05 0.58 | 1.40 1.53 -0.15 | 1.80 0.62 -0.57 | 0.07 -0.09 0.40 |
| Rb3 | -0.92 0.15 0.50 | -0.79 0.15 -1.57 | -0.85 0.22 0.71 | -0.29 -1.59 0.90 | 1.55 -0.09 0.11 | 0.09 -0.02 -0.17 |
| Rb4 | 1.17 -0.18 -0.10 | 0.15 -0.08 -0.19 | 0.34 -0.03 -0.20 | -0.47 -0.67 0.12 | -1.09 -0.71 0.33 | 0.13 -0.24 -0.41 |
| Au1 | 0.02 0.11 -0.02 | -0.76 1.02 0.32 | -0.02 -0.04 0.07 | 0.00 0.59 0.73 | 0.98 0.42 -0.26 | 0.72 -0.44 0.44 |
| Au2 | 0.70 0.25 -0.06 | -0.73 -0.53 0.51 | 0.41 -0.23 0.49 | -0.80 -0.27 -0.07 | 0.31 -0.64 -0.52 | 0.42 -0.50 -0.17 |
| Au3 | 1.30 0.07 0.18 | 1.35 -0.97 0.04 | 1.54 -0.19 0.87 | -0.76 -0.16 -0.49 | -0.25 -0.65 1.24 | -0.03 0.38 -0.29 |
| Au4 | -0.68 0.44 0.44 | -0.31 0.09 0.09 | 0.26 0.57 0.69 | -0.22 -0.62 -0.65 | 1.64 -0.66 0.23 | 0.08 -0.36 -0.17 |

They add this to e, in C/m²:

```
 0.033   0.060   0.010   0.060   0.028  -0.011
-0.007   0.000   0.003  -0.053   0.009   0.020
 0.029  -0.027   0.035  -0.005   0.005   0.029
```

So the whole tensor is:

```
 0.044   0.047   0.008   0.049   0.039  -0.010
-0.017   0.002   0.005  -0.036  -0.013  -0.001
 0.043  -0.007   0.016   0.007  -0.008   0.020
```

Its largest entry has a size of 0.05 ± 0.01 C/m². Worked out again, it changes by 0.003 with the Born charges raised by the program's estimate of their error.

The same shifts lower the elastic constants by ΛᵀΦ⁻¹Λ/V, from a mean of 56.5 GPa for C₁₁, C₂₂ and C₃₃ with the atoms held to 33.4. At zero field, in GPa, they are:

```
35.2  15.3  12.7   0.6   2.0   3.2
15.3  32.0  15.8   1.9  -1.2  -0.2
12.7  15.8  33.0   2.9   2.8  -0.6
 0.6   1.9   2.9  11.6  -2.2  -1.2
 2.0  -1.2   2.8  -2.2   7.7   0.6
 3.2  -0.2  -0.6  -1.2   0.6  11.4
```

The response to a stress is d = e C⁻¹, in pC/N:

```
 0.64   2.21  -2.26   5.79   7.86  -0.88
-0.55  -0.06   0.99  -3.91  -3.06  -0.19
 1.56  -1.41   0.72   0.34  -1.93   1.42
```

Over all directions, the largest longitudinal coefficient, the charge on two faces for a force across them, is 4.9 ± 0.3 pC/N, along (-0.73, -0.08, 0.68). Worked out again, it changes by 0.08 with every frequency raised by 0.26%, as the tests moved the first frozen mode, with its noise added in quadrature; by 0.25 with the Born charges raised by the program's estimate of their error. In quadrature those give 0.27. The strained cells' mesh, cutoff and step weren't tested, and aren't in these error bars. In Kelvin's form, which doubles the shear constants, the lowest eigenvalue of the elastic constants is 10.2 GPa.

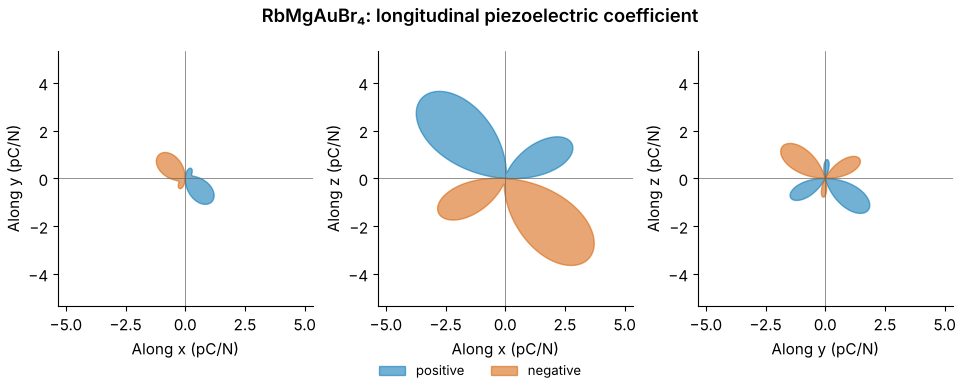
The longitudinal piezoelectric coefficient of polymorph S3 of RbMgAuBr4 in the three Cartesian planes. The distance from the centre is its size along that direction, and the colour its sign. A plane that looks empty has almost none.

## Polarisation

The point group 1 is polar. A polarisation has a meaning only against a non-polar reference, and the nearest centrosymmetric arrangement that was found in this cell needs an atom to move by 2.03 Å, so none is given.

## Second harmonics

Third-order perturbation theory in r²SCAN gives the electrons' static second-order susceptibility, half of which is the second-harmonic tensor. In pm/V, with the harmonic's polarisation as rows and the pump's pairs xx, yy, zz, yz, xz and xy as columns, it returned the susceptibility:

```
-3.1895  -0.2711   0.9313   1.5295   0.7456  -1.0322
-1.0322   1.0008  -0.1891  -2.4580   1.5295  -0.2711
 0.7456  -2.4580   0.1646  -0.1891   0.9313   1.5295
```

Halved and averaged over the symmetry, that is:

```
-1.595  -0.136   0.466   0.765   0.373  -0.516
-0.516   0.500  -0.095  -1.229   0.765  -0.136
 0.373  -1.229   0.082  -0.095   0.466   0.765
```

The largest static second-harmonic coefficient is d₁₁ = -1.59 ± 0.03 pm/V, and the root mean square for a powder is 1.29. That error bar is the program's own bound. These are the limits at long wavelength. The indices' dispersion, which decides whether the phases can be matched, isn't included.

The error bars are numerical, and rounded up. They leave out the functional's own error, which is usually the larger, and all effects of temperature.

```
Our DFT code, r²SCAN+rVV10, the stress and forces of a strained cell: 28 atoms (P1 at rest), 4×3×2 k-points, 500 eV, 8 s (median of 12 runs) on one NVIDIA GB200 GPU
```

## Limits

All values are at 0 K, for a single domain.
